# Powder patterns and thermal motion: GdTlSnS4, polymorph S1

DFT here is VASP in r²SCAN+rVV10.

The nominal charges in GdTlSnS4 are Gd +3, Tl +1, Sn +4 and S -2.

The phonons here are calculated in the learned interatomic potential that was used for the structure search.

A powder pattern is how a laboratory would recognise the phase. The lines' places follow from the cell by Bragg's law, λ = 2d sin θ, and their strengths from the structure factor F = Σ f·exp(−2π² g·U·g)·exp(2πi g·r), summed over the atoms. Here g is the reciprocal vector of length 1/d, r an atom's place, U its tensor of mean square displacements, and f its scattering strength. For X-rays f starts at the atomic number and falls with sin θ/λ, and for neutrons it's a fixed length, which doesn't grow with the atomic number. Both come from standard tables for neutral, natural atoms. The wavelength is set to λ = 1.5406 Å (copper Kα₁) throughout.

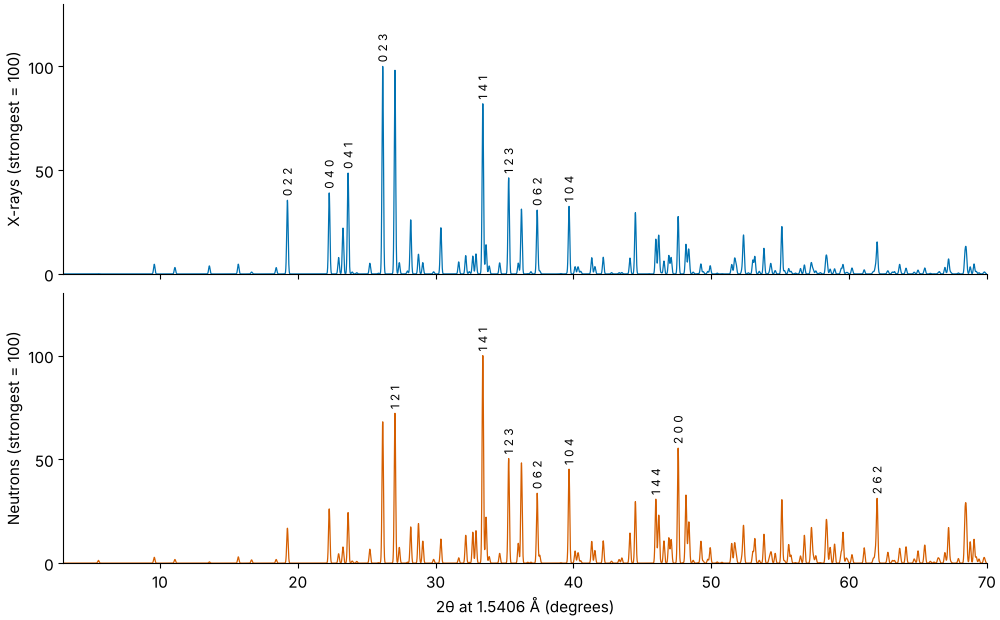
The calculated powder pattern of S1, for X-rays (top) and neutrons (bottom). Lines are given a full width of 0.12°, and some strong peaks are labelled, in the conventional cell of S1, by the reflection that adds the most at their top.

## Polymorph S1

DFT's static cell, in Pmc2_1, has a = 3.804, b = 15.874 and c = 11.244 Å, with α = 90.0°, β = 90.0° and γ = 90.0°. The thermal strain comes from the learned potential's phonons in twelve strained cells. To first order it is the elastic compliance times Σ E·γ/V, where E is a mode's energy with its zero-point part, γ its Grüneisen tensor and V the volume. At 300 K that gives 0.35%, 0.44% and 0.39% along a, b and c. The cell then has a = 3.817, b = 15.944 and c = 11.289 Å, with α = 90.0°, β = 90.0° and γ = 90.0°, which is 1.2% larger in volume. The fractional coordinates are left as DFT's.

### Thermal motion

An atom of mass m has U = Σ E·e·e*/(m·ω²), averaged over the mesh's wave vectors and summed over the branches, where E is a mode's energy with its zero-point part and e the atom's part of its eigenvector. These come from the learned potential's harmonic phonons, on a mesh of 20×6×4. A finite mesh misses a little of the longest waves' motion. At 300 K the distinct sites have the following, in Å², with B = 8π²U for the mean.

| Element and Wyckoff letter | x | y | z | Least U | Middle | Greatest | Mean U | B |
| --- | --- | --- | --- | --- | --- | --- | --- | --- |
| S a | 0.0000 | 0.1802 | 0.8968 | 0.0073 | 0.0082 | 0.0105 | 0.0087 | 0.68 |
| S b | 0.5000 | 0.6362 | 0.1882 | 0.0109 | 0.0128 | 0.0265 | 0.0168 | 1.32 |
| S a | 0.0000 | 0.2833 | 0.3852 | 0.0090 | 0.0108 | 0.0120 | 0.0106 | 0.84 |
| S a | 0.0000 | 0.1518 | 0.6130 | 0.0066 | 0.0067 | 0.0130 | 0.0088 | 0.69 |
| S a | 0.0000 | 0.9527 | 0.8072 | 0.0066 | 0.0069 | 0.0078 | 0.0071 | 0.56 |
| S b | 0.5000 | 0.2085 | 0.1800 | 0.0075 | 0.0079 | 0.0091 | 0.0082 | 0.64 |
| S b | 0.5000 | 0.0151 | 0.0432 | 0.0067 | 0.0069 | 0.0142 | 0.0093 | 0.73 |
| S a | 0.0000 | 0.4929 | 0.9506 | 0.0127 | 0.0179 | 0.0397 | 0.0234 | 1.85 |
| Sn a | 0.0000 | 0.3761 | 0.5519 | 0.0087 | 0.0103 | 0.0194 | 0.0128 | 1.01 |
| Sn a | 0.0000 | 0.1169 | 0.1002 | 0.0063 | 0.0068 | 0.0100 | 0.0077 | 0.61 |
| Gd b | 0.5000 | 0.1503 | 0.4325 | 0.0055 | 0.0065 | 0.0078 | 0.0066 | 0.52 |
| Gd b | 0.5000 | 0.9145 | 0.2704 | 0.0051 | 0.0079 | 0.0084 | 0.0071 | 0.56 |
| Tl b | 0.5000 | 0.6698 | 0.4676 | 0.0183 | 0.0248 | 0.0311 | 0.0247 | 1.95 |
| Tl b | 0.5000 | 0.4336 | 0.2627 | 0.0252 | 0.0281 | 0.0354 | 0.0296 | 2.34 |

| T (K) | Mean U of S | Mean U of Sn | Mean U of Gd | Mean U of Tl |
| --- | --- | --- | --- | --- |
| 0 | 0.0029 | 0.0015 | 0.0011 | 0.0022 |
| 100 | 0.0048 | 0.0037 | 0.0025 | 0.0092 |
| 200 | 0.0081 | 0.0069 | 0.0047 | 0.0182 |
| 300 | 0.0116 | 0.0103 | 0.0069 | 0.0272 |
| 400 | 0.0152 | 0.0136 | 0.0091 | 0.0362 |
| 600 | 0.0226 | 0.0204 | 0.0136 | 0.0542 |
| 900 | 0.0337 | 0.0305 | 0.0204 | 0.0813 |

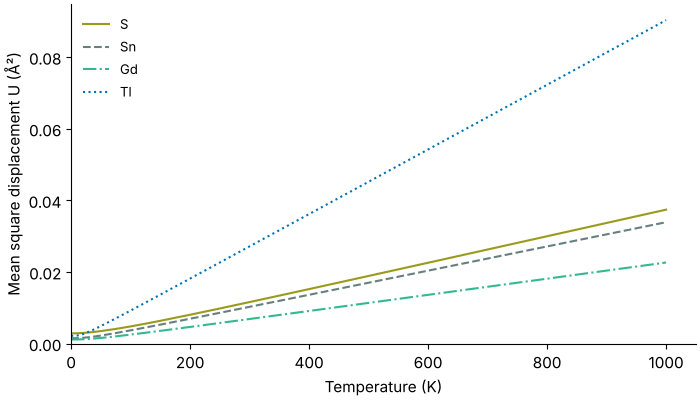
The harmonic mean square displacement along one direction in S1, averaged over directions and over each element's atoms. What remains at 0 K is zero-point motion.

### The strongest X-ray line, worked through

For 0 2 3, d = 3.4028 Å, so 2θ = 26.17° and sin θ/λ = 0.1469 per Å. Each element's sum is over its atoms in the calculated cell of 28, and holds their phases and thermal factors.

| Element | f (electrons) | Sum, real part | Imaginary part |
| --- | --- | --- | --- |
| S | 12.68 | 4.786 | −1.603 |
| Sn | 43.49 | −3.482 | 0.474 |
| Gd | 56.18 | −3.402 | −1.204 |
| Tl | 73.16 | −2.296 | −1.660 |

Adding f times each sum gives |F| = 487.9 electrons. The line's strength is |F|² times the number of equivalent reflections, 4, times the Lorentz and polarisation factor (1 + cos²2θ)/(sin²θ·cos θ) = 36.2. Neutrons have the same form without the factor 1 + cos²2θ.

### Lines

From 2θ = 3.1° to 70°, 149 distinct reflections reach 1% of the strongest for X-rays or for neutrons. Reflections that overlap are listed apart.

| h k l | d (Å) | 2θ (°) | Equivalents | X-ray F (electrons) | X-ray strength (strongest = 100) | Neutron F (fm) | Neutron strength (strongest = 100) |
| --- | --- | --- | --- | --- | --- | --- | --- |
| 0 1 0 | 15.9437 | 5.54 | 2 | 4.5 | 0.1 | 2.4 | 1.3 |
| 0 1 1 | 9.2131 | 9.59 | 4 | 37.7 | 4.7 | 4.2 | 2.8 |
| 0 2 0 | 7.9719 | 11.09 | 2 | 50.3 | 3.1 | 5.5 | 1.8 |
| 0 2 1 | 6.5118 | 13.59 | 4 | 48.8 | 3.9 | 2.8 | 0.6 |
| 0 0 2 | 5.6443 | 15.69 | 2 | 88.1 | 4.7 | 10.1 | 3.0 |
| 0 1 2 | 5.3207 | 16.65 | 4 | 24.8 | 0.7 | 5.0 | 1.3 |
| 0 3 1 | 4.8083 | 18.44 | 4 | 59.2 | 3.1 | 6.4 | 1.8 |
| 0 2 2 | 4.6065 | 19.25 | 4 | 211.1 | 35.5 | 20.6 | 16.8 |
| 0 4 0 | 3.9859 | 22.29 | 2 | 364.2 | 39.0 | 41.8 | 26.1 |
| 0 3 2 | 3.8693 | 22.97 | 4 | 119.7 | 7.9 | 12.7 | 4.5 |
| 1 0 0 | 3.8174 | 23.28 | 2 | 286.9 | 22.1 | 23.8 | 7.8 |
| 0 4 1 | 3.7585 | 23.65 | 4 | 305.9 | 48.6 | 30.3 | 24.4 |
| 1 1 0 | 3.7124 | 23.95 | 4 | 42.9 | 0.9 | 6.3 | 1.0 |
| 1 1 1 | 3.5266 | 25.23 | 8 | 75.4 | 5.2 | 12.0 | 6.7 |
| 0 2 3 | 3.4028 | 26.17 | 4 | 487.9 | 100.0 | 55.8 | 68.2 |
| 1 2 1 | 3.2932 | 27.05 | 8 | 353.9 | 98.1 | 41.9 | 72.2 |
| 0 4 2 | 3.2559 | 27.37 | 4 | 119.2 | 5.4 | 19.4 | 7.6 |
| 0 5 0 | 3.1887 | 27.96 | 2 | 88.6 | 1.4 | 7.0 | 0.5 |
| 1 0 2 | 3.1621 | 28.20 | 4 | 269.5 | 26.0 | 30.3 | 17.5 |
| 1 1 2 | 3.1017 | 28.76 | 8 | 113.3 | 8.8 | 20.9 | 16.0 |
| 1 3 0 | 3.1004 | 28.77 | 4 | 44.3 | 0.7 | 13.1 | 3.1 |
| 0 5 1 | 3.0687 | 29.08 | 4 | 122.2 | 5.0 | 24.3 | 10.6 |
| 1 3 1 | 2.9897 | 29.86 | 8 | 40.4 | 1.0 | 7.3 | 1.8 |
| 1 2 2 | 2.9393 | 30.39 | 8 | 190.7 | 22.2 | 18.7 | 11.6 |
| 0 0 4 | 2.8221 | 31.68 | 2 | 203.8 | 5.8 | 18.4 | 2.6 |
| 0 1 4 | 2.7789 | 32.19 | 4 | 167.8 | 7.6 | 27.0 | 10.8 |
| 0 5 2 | 2.7763 | 32.22 | 4 | 72.5 | 1.4 | 14.3 | 3.0 |
| 1 4 0 | 2.7569 | 32.45 | 4 | 65.1 | 1.1 | 5.0 | 0.4 |
| 0 4 3 | 2.7362 | 32.70 | 4 | 181.6 | 8.6 | 32.2 | 14.9 |
| 1 3 2 | 2.7174 | 32.93 | 8 | 137.0 | 9.6 | 23.5 | 15.6 |
| 1 4 1 | 2.6782 | 33.43 | 8 | 405.9 | 81.9 | 60.2 | 100.0 |
| 0 2 4 | 2.6603 | 33.66 | 4 | 237.3 | 13.8 | 39.2 | 20.9 |
| 0 6 0 | 2.6573 | 33.70 | 2 | 55.5 | 0.4 | 15.6 | 1.7 |
| 1 1 3 | 2.6427 | 33.89 | 8 | 89.1 | 3.8 | 10.8 | 3.1 |
| 0 6 1 | 2.5866 | 34.65 | 4 | 152.6 | 5.4 | 19.1 | 4.7 |
| 1 2 3 | 2.5401 | 35.31 | 8 | 323.7 | 46.3 | 44.9 | 50.4 |
| 0 3 4 | 2.4925 | 36.00 | 4 | 157.0 | 5.2 | 28.2 | 9.6 |
| 1 4 2 | 2.4772 | 36.23 | 8 | 273.6 | 31.2 | 45.0 | 48.3 |
| 0 5 3 | 2.4327 | 36.92 | 4 | 73.8 | 1.1 | 6.3 | 0.5 |
| 0 6 2 | 2.4042 | 37.37 | 4 | 397.1 | 30.7 | 54.7 | 33.7 |
| 1 3 3 | 2.3928 | 37.56 | 8 | 57.2 | 1.3 | 12.9 | 3.7 |
| 1 0 4 | 2.2693 | 39.69 | 4 | 436.6 | 32.5 | 67.0 | 45.3 |
| 1 5 2 | 2.2453 | 40.13 | 8 | 102.2 | 3.5 | 16.1 | 5.1 |
| 0 1 5 | 2.2354 | 40.31 | 4 | 105.9 | 1.8 | 15.8 | 2.4 |
| 0 7 1 | 2.2327 | 40.36 | 4 | 111.6 | 2.0 | 18.3 | 3.3 |
| 1 4 3 | 2.2239 | 40.53 | 8 | 62.9 | 1.3 | 7.7 | 1.2 |
| 1 2 4 | 2.1826 | 41.33 | 8 | 158.2 | 7.8 | 23.6 | 10.5 |
| 0 2 5 | 2.1723 | 41.54 | 4 | 91.0 | 1.3 | 14.3 | 1.9 |
| 0 6 3 | 2.1706 | 41.57 | 4 | 126.1 | 2.4 | 21.9 | 4.5 |
| 1 6 1 | 2.1413 | 42.17 | 8 | 164.2 | 8.0 | 24.4 | 10.8 |
| 1 3 4 | 2.0870 | 43.32 | 8 | 47.0 | 0.6 | 10.0 | 1.7 |
| 0 3 5 | 2.0780 | 43.52 | 4 | 70.2 | 0.7 | 17.1 | 2.5 |
| 1 5 3 | 2.0515 | 44.11 | 8 | 168.3 | 7.6 | 29.4 | 14.5 |
| 1 6 2 | 2.0343 | 44.50 | 8 | 334.2 | 29.5 | 42.4 | 29.7 |
| 1 4 4 | 1.9721 | 45.98 | 8 | 261.3 | 16.7 | 44.5 | 30.8 |
| 0 4 5 | 1.9645 | 46.17 | 4 | 307.2 | 11.5 | 40.2 | 12.5 |
| 0 8 1 | 1.9626 | 46.22 | 4 | 275.5 | 9.2 | 41.2 | 13.1 |
| 0 7 3 | 1.9485 | 46.57 | 4 | 228.6 | 6.2 | 37.5 | 10.7 |
| 0 6 4 | 1.9346 | 46.93 | 4 | 274.8 | 8.8 | 40.2 | 12.2 |
| 1 1 5 | 1.9290 | 47.07 | 8 | 145.5 | 4.9 | 20.5 | 6.3 |
| 1 7 1 | 1.9272 | 47.12 | 8 | 128.0 | 3.8 | 20.4 | 6.2 |
| 2 0 0 | 1.9087 | 47.60 | 2 | 698.2 | 27.6 | 122.8 | 55.4 |
| 1 2 5 | 1.8880 | 48.16 | 8 | 202.3 | 9.0 | 37.6 | 20.3 |
| 1 6 3 | 1.8869 | 48.19 | 8 | 162.3 | 5.8 | 31.0 | 13.8 |
| 0 0 6 | 1.8814 | 48.34 | 2 | 360.0 | 7.1 | 48.1 | 8.3 |
| 0 8 2 | 1.8793 | 48.40 | 4 | 255.8 | 7.1 | 45.5 | 14.8 |
| 0 1 6 | 1.8685 | 48.69 | 4 | 83.8 | 0.8 | 13.0 | 1.2 |
| 1 5 4 | 1.8489 | 49.24 | 8 | 119.3 | 3.0 | 18.1 | 4.5 |
| 1 7 2 | 1.8481 | 49.27 | 8 | 96.2 | 1.9 | 21.3 | 6.3 |
| 0 5 5 | 1.8426 | 49.42 | 4 | 104.5 | 1.1 | 12.2 | 1.0 |
| 0 2 6 | 1.8311 | 49.75 | 4 | 95.3 | 0.9 | 15.8 | 1.7 |
| 1 3 5 | 1.8251 | 49.93 | 8 | 139.4 | 4.0 | 23.5 | 7.5 |
| 0 3 6 | 1.7736 | 51.48 | 4 | 191.9 | 3.5 | 34.7 | 7.8 |
| 0 7 4 | 1.7724 | 51.52 | 4 | 79.8 | 0.6 | 15.7 | 1.6 |
| 1 8 0 | 1.7667 | 51.70 | 4 | 274.9 | 7.1 | 38.2 | 9.3 |
| 2 2 2 | 1.7633 | 51.81 | 8 | 157.8 | 4.7 | 18.2 | 4.2 |
| 0 9 1 | 1.7501 | 52.23 | 4 | 130.3 | 1.6 | 19.8 | 2.5 |
| 1 4 5 | 1.7467 | 52.33 | 8 | 273.3 | 13.7 | 33.0 | 13.6 |
| 1 8 1 | 1.7454 | 52.38 | 8 | 187.4 | 6.4 | 21.4 | 5.7 |
| 1 6 4 | 1.7257 | 53.02 | 8 | 192.6 | 6.6 | 21.0 | 5.4 |
| 2 4 0 | 1.7215 | 53.16 | 4 | 281.7 | 7.0 | 39.8 | 9.7 |
| 0 6 5 | 1.7205 | 53.19 | 4 | 135.1 | 1.6 | 20.0 | 2.4 |
| 2 3 2 | 1.7117 | 53.49 | 8 | 85.4 | 1.3 | 10.6 | 1.4 |
| 2 4 1 | 1.7018 | 53.83 | 8 | 232.4 | 9.3 | 26.9 | 8.7 |
| 0 4 6 | 1.7014 | 53.84 | 4 | 192.9 | 3.2 | 29.9 | 5.3 |
| 0 9 2 | 1.6902 | 54.22 | 4 | 83.7 | 0.6 | 20.6 | 2.5 |
| 1 0 6 | 1.6876 | 54.32 | 4 | 230.1 | 4.4 | 22.9 | 3.1 |
| 1 8 2 | 1.6860 | 54.37 | 8 | 74.7 | 0.9 | 16.1 | 3.1 |
| 1 1 6 | 1.6782 | 54.65 | 8 | 99.3 | 1.6 | 20.1 | 4.7 |
| 2 2 3 | 1.6647 | 55.13 | 8 | 375.1 | 22.8 | 51.5 | 30.6 |
| 1 5 5 | 1.6594 | 55.32 | 8 | 100.1 | 1.6 | 10.4 | 1.2 |
| 1 2 6 | 1.6510 | 55.62 | 8 | 127.7 | 2.6 | 28.0 | 8.9 |
| 2 4 2 | 1.6466 | 55.78 | 8 | 90.6 | 1.3 | 18.4 | 3.8 |
| 0 8 4 | 1.6280 | 56.48 | 4 | 184.3 | 2.6 | 24.9 | 3.5 |
| 2 5 1 | 1.6207 | 56.75 | 8 | 80.6 | 1.0 | 21.8 | 5.2 |
| 0 5 6 | 1.6204 | 56.77 | 4 | 203.4 | 3.1 | 38.8 | 8.3 |
| 1 3 6 | 1.6084 | 57.23 | 8 | 126.2 | 2.4 | 16.6 | 3.0 |
| 1 7 4 | 1.6076 | 57.26 | 8 | 64.5 | 0.6 | 19.7 | 4.2 |
| 1 9 0 | 1.6069 | 57.29 | 4 | 208.4 | 3.2 | 45.5 | 11.2 |
| 0 1 7 | 1.6045 | 57.38 | 4 | 152.8 | 1.7 | 20.9 | 2.4 |
| 1 8 3 | 1.5992 | 57.59 | 8 | 99.1 | 1.4 | 18.2 | 3.6 |
| 2 0 4 | 1.5810 | 58.32 | 4 | 153.1 | 1.7 | 15.1 | 1.2 |
| 0 2 7 | 1.5806 | 58.33 | 4 | 272.1 | 5.3 | 51.7 | 14.1 |
| 0 10 1 | 1.5787 | 58.41 | 4 | 279.9 | 5.6 | 50.0 | 13.1 |
| 2 1 4 | 1.5733 | 58.63 | 8 | 119.9 | 2.0 | 24.0 | 6.0 |
| 2 5 2 | 1.5728 | 58.65 | 8 | 48.1 | 0.3 | 12.5 | 1.6 |
| 2 4 3 | 1.5654 | 58.95 | 8 | 133.2 | 2.5 | 29.7 | 9.2 |
| 1 4 6 | 1.5540 | 59.43 | 8 | 136.0 | 2.5 | 22.1 | 5.0 |
| 2 2 4 | 1.5508 | 59.56 | 8 | 179.9 | 4.4 | 36.7 | 13.8 |
| 2 6 0 | 1.5502 | 59.59 | 4 | 38.2 | 0.1 | 14.6 | 1.1 |
| 1 9 2 | 1.5455 | 59.79 | 8 | 65.0 | 0.6 | 14.7 | 2.2 |
| 0 3 7 | 1.5432 | 59.89 | 4 | 95.0 | 0.6 | 17.1 | 1.5 |
| 2 6 1 | 1.5358 | 60.21 | 8 | 117.4 | 1.8 | 17.3 | 3.0 |
| 2 3 4 | 1.5154 | 61.10 | 8 | 123.9 | 2.0 | 27.4 | 7.4 |
| 0 9 4 | 1.5004 | 61.78 | 4 | 118.8 | 0.9 | 21.1 | 2.1 |
| 1 8 4 | 1.4975 | 61.92 | 8 | 159.1 | 3.2 | 23.6 | 5.4 |
| 0 4 7 | 1.4949 | 62.03 | 4 | 131.1 | 1.1 | 19.5 | 1.8 |
| 2 6 2 | 1.4949 | 62.03 | 8 | 306.9 | 11.7 | 50.0 | 24.0 |
| 0 8 5 | 1.4941 | 62.07 | 4 | 219.7 | 3.0 | 35.8 | 6.2 |
| 1 1 7 | 1.4791 | 62.77 | 8 | 62.6 | 0.5 | 10.8 | 1.1 |
| 1 9 3 | 1.4778 | 62.83 | 8 | 96.5 | 1.1 | 21.2 | 4.3 |
| 1 10 0 | 1.4712 | 63.15 | 4 | 121.2 | 0.9 | 16.2 | 1.2 |
| 0 10 3 | 1.4680 | 63.30 | 4 | 136.8 | 1.1 | 16.3 | 1.2 |
| 1 2 7 | 1.4604 | 63.67 | 8 | 191.0 | 4.3 | 26.5 | 6.5 |
| 1 10 1 | 1.4589 | 63.74 | 8 | 84.1 | 0.8 | 13.5 | 1.7 |
| 2 1 5 | 1.4515 | 64.10 | 8 | 82.7 | 0.8 | 14.5 | 1.9 |
| 2 7 1 | 1.4508 | 64.14 | 8 | 83.6 | 0.8 | 16.2 | 2.4 |
| 0 7 6 | 1.4505 | 64.15 | 4 | 154.4 | 1.4 | 29.9 | 4.1 |
| 0 5 7 | 1.4391 | 64.72 | 4 | 120.5 | 0.8 | 20.1 | 1.8 |
| 2 2 5 | 1.4338 | 64.99 | 8 | 74.1 | 0.6 | 13.8 | 1.7 |
| 2 6 3 | 1.4333 | 65.02 | 8 | 106.4 | 1.3 | 22.0 | 4.3 |
| 1 6 6 | 1.4246 | 65.47 | 8 | 105.2 | 1.2 | 20.0 | 3.6 |
| 1 10 2 | 1.4236 | 65.51 | 8 | 133.4 | 2.0 | 26.2 | 6.1 |
| 2 3 5 | 1.4057 | 66.46 | 8 | 49.5 | 0.3 | 15.3 | 2.0 |
| 0 11 2 | 1.4039 | 66.55 | 4 | 141.5 | 1.1 | 19.6 | 1.7 |
| 1 9 4 | 1.3964 | 66.96 | 8 | 172.3 | 3.1 | 24.3 | 5.1 |
| 1 4 7 | 1.3920 | 67.20 | 8 | 145.5 | 2.2 | 24.7 | 5.2 |
| 1 8 5 | 1.3913 | 67.23 | 8 | 225.5 | 5.3 | 38.4 | 12.7 |
| 0 6 7 | 1.3786 | 67.94 | 4 | 91.0 | 0.4 | 22.9 | 2.2 |
| 1 10 3 | 1.3702 | 68.41 | 8 | 284.6 | 8.2 | 48.3 | 19.5 |
| 2 4 5 | 1.3689 | 68.49 | 8 | 240.8 | 5.8 | 36.1 | 10.9 |
| 2 8 1 | 1.3683 | 68.52 | 8 | 221.7 | 4.9 | 38.5 | 12.4 |
| 0 8 6 | 1.3681 | 68.53 | 4 | 117.0 | 0.7 | 19.1 | 1.5 |
| 2 7 3 | 1.3635 | 68.80 | 8 | 180.2 | 3.2 | 34.5 | 9.9 |
| 2 6 4 | 1.3587 | 69.07 | 8 | 220.5 | 4.8 | 37.3 | 11.5 |
| 1 7 6 | 1.3560 | 69.23 | 8 | 111.2 | 1.2 | 19.1 | 3.0 |
| 0 11 3 | 1.3526 | 69.43 | 4 | 108.5 | 0.6 | 22.1 | 2.0 |
| 1 5 7 | 1.3466 | 69.79 | 8 | 78.0 | 0.6 | 16.1 | 2.1 |
| 1 11 1 | 1.3454 | 69.86 | 8 | 79.9 | 0.6 | 12.7 | 1.3 |

## Limits

As a test, six supercells were drawn from the harmonic phonons' own distribution of displacements, with zero-point motion. This is the rms force that the harmonic constants miss in them, as a share of the whole, at the first of 100, 300 and 600 K where it passes 40%. The test's supercell is smaller than the phonons', and has harmonic constants of its own. A large share need not shift an element's mean frequency much.

| T (K) | All atoms of S1 | S | Sn | Gd | Tl |
| --- | --- | --- | --- | --- | --- |
| 300 | 24% | 22% | 26% | 21% | 43% |

Texture, absorption, anomalous scattering and diffuse scattering are left out. The neutron pattern is the nuclei's alone, with no magnetic lines. Neutrons are strongly absorbed by natural Gd, and that absorption is left out. For Tl in S1 43% of the rms force isn't harmonic at 300 K, so that element's motion is rough from there. No separate long-range electric term is added to the phonons, so the splitting of longitudinal from transverse optical modes is missing at Γ and rough near it.


DFT did not finish relaxing S1, so its peaks' angles, and their shifts in the learned potential's cell, are for a cell that isn't
  at DFT's minimum.

Relaxed in the learned potential, S1 has the same structure as S2 and S16, with no atom over 0.01 Å from its counterpart. So the
  thermal motion and expansion here are that one structure's, and can't tell those polymorphs apart.

Further known sources of error: the mesh of k-points or wave vectors.